# Photoelasticity: Sr3V5F26, polymorph S2

The nominal charges in Sr3V5F26 are Sr +2, V +4 and F -1.

The modes are from r²SCAN+rVV10 with a Hubbard U of 5.04 eV on V, and the response to a field from HSE06, in our DFT code. The log of the vibrations tells of the spins and the U.

A strain changes the refractive indices. The photoelastic tensor p is the slope of the inverse of ε∞ against the strain.

The relaxed cell was strained in each of the six ways, in both senses, with the atoms held at their fractional places. The stress in GPa, positive in tension, and the forces in eV/Å are from r²SCAN+rVV10 with a Hubbard U of 5.04 eV on V on a mesh of 6×4×3 k-points. ε∞ is from HSE06 on a mesh of 3×2×2. Shears are engineering strains, and tensors are listed as xx, yy, zz, yz, xz and xy. Our DFT code returned:

```
strain xx +1%
stress 1.7784 0.7859 0.8810 -0.1190 0.0702 -0.1170
ε∞ 2.365396 2.415184 2.392569 0.002855 0.010989 -0.019245
F1 0.08453 -0.01709 -0.10993
F2 -0.14165 0.10871 -0.09007
F3 -0.05024 -0.04268 0.07149
F4 0.19895 -0.09362 0.07437
F5 0.03909 -0.02443 -0.05107
F6 -0.06811 0.01254 0.11620
F7 -0.12348 0.09025 -0.05591
F8 0.16302 -0.02053 0.07339
F9 -0.14204 0.00393 -0.08785
F10 0.08833 -0.02291 0.10436
F11 -0.09673 -0.00683 0.09630
F12 0.04292 0.01159 -0.02788
F13 -0.10136 0.00476 -0.12187
F14 0.19621 0.10590 -0.01037
F15 0.09147 -0.06702 0.07576
F16 0.25890 -0.10215 0.06083
F17 -0.12666 -0.04702 -0.00630
F18 0.00275 -0.06291 0.00522
F19 0.22213 -0.03916 -0.09208
F20 0.06200 0.05562 -0.07197
F21 -0.07552 -0.09028 -0.03011
F22 -0.26223 0.09626 -0.07985
F23 0.05658 0.01875 0.00121
F24 -0.14918 0.02563 0.06057
F25 0.06227 0.06576 -0.00394
F26 -0.00752 0.01106 0.01729
V1 -0.05853 -0.13348 0.03645
V2 -0.07788 -0.03464 0.05876
V3 -0.01862 0.10595 -0.05057
V4 -0.00269 0.09958 0.01469
V5 -0.00151 -0.00089 0.02477
Sr1 -0.01244 0.02561 -0.00803
Sr2 -0.00882 -0.01785 0.00228
Sr3 -0.04394 -0.01843 0.00380

strain xx -1%
stress -1.8969 -0.8313 -0.9359 0.1200 -0.0694 0.1236
ε∞ 2.365022 2.426661 2.404214 0.002270 0.011130 -0.019686
F1 -0.09028 0.02035 0.11790
F2 0.14401 -0.11360 0.09245
F3 0.05698 0.04172 -0.07348
F4 -0.20873 0.10094 -0.07868
F5 -0.04020 0.02324 0.05092
F6 0.07246 -0.01456 -0.12354
F7 0.12521 -0.09395 0.06147
F8 -0.17198 0.02290 -0.07794
F9 0.15094 -0.00319 0.09446
F10 -0.08791 0.02410 -0.10870
F11 0.09951 0.00685 -0.10124
F12 -0.04568 -0.01328 0.03277
F13 0.10221 -0.00565 0.12627
F14 -0.20853 -0.11682 0.01139
F15 -0.09317 0.06794 -0.07908
F16 -0.28060 0.10821 -0.06352
F17 0.13309 0.05132 0.00646
F18 -0.00451 0.06552 -0.00667
F19 -0.23770 0.04260 0.10224
F20 -0.06867 -0.05201 0.07140
F21 0.07613 0.09203 0.03144
F22 0.28500 -0.10072 0.08168
F23 -0.05675 -0.01977 -0.00189
F24 0.15936 -0.02986 -0.06819
F25 -0.06647 -0.06930 0.00500
F26 0.00598 -0.00968 -0.01773
V1 0.06415 0.14668 -0.03807
V2 0.08432 0.03928 -0.06154
V3 0.02730 -0.11414 0.05406
V4 0.00079 -0.10652 -0.01837
V5 -0.00003 -0.00097 -0.02247
Sr1 0.01320 -0.02589 0.00879
Sr2 0.01232 0.01925 -0.00464
Sr3 0.04825 0.01699 -0.00302

strain yy +1%
stress 0.7769 1.9816 0.6166 -0.0665 0.0719 0.0825
ε∞ 2.358024 2.421098 2.391259 0.002846 0.010978 -0.019508
F1 0.02329 -0.00025 -0.02667
F2 -0.11755 0.11496 -0.07485
F3 -0.03702 -0.04965 0.06540
F4 0.09590 -0.09311 0.03962
F5 0.01545 -0.03383 -0.07571
F6 -0.01387 -0.00341 0.03013
F7 -0.08477 0.13781 -0.06745
F8 0.01894 -0.02918 0.01631
F9 -0.01794 0.02066 -0.00775
F10 0.02627 -0.02537 0.03396
F11 -0.00504 0.00628 0.00473
F12 -0.00640 0.04636 0.00552
F13 -0.02517 0.01244 -0.02894
F14 0.09313 0.04396 0.00048
F15 0.06236 -0.09607 0.06429
F16 0.06497 -0.03606 0.01218
F17 -0.04804 0.15823 -0.00703
F18 -0.01428 -0.29023 0.01568
F19 0.02471 -0.01174 0.00013
F20 0.04458 0.06209 -0.06785
F21 -0.09470 -0.19704 -0.07948
F22 -0.06339 0.01515 -0.00668
F23 0.05426 0.02904 -0.03461
F24 -0.02728 -0.01674 0.00574
F25 0.05764 0.28123 0.00108
F26 -0.02325 -0.07442 0.08879
V1 -0.00083 -0.00018 0.03024
V2 0.01123 -0.10194 -0.01169
V3 0.01381 0.08263 0.08101
V4 -0.01877 0.03803 0.02496
V5 -0.02513 -0.01095 -0.02434
Sr1 -0.00446 -0.00350 0.00520
Sr2 0.03474 0.06747 -0.01853
Sr3 -0.01335 -0.04265 0.00606

strain yy -1%
stress -0.8395 -2.1249 -0.6532 0.0622 -0.0766 -0.1000
ε∞ 2.372321 2.421062 2.405545 0.002388 0.011121 -0.019311
F1 -0.02492 0.00064 0.02835
F2 0.12064 -0.11624 0.07522
F3 0.03960 0.04892 -0.06739
F4 -0.09890 0.09417 -0.04068
F5 -0.01559 0.02999 0.07540
F6 0.01579 0.00311 -0.03205
F7 0.08810 -0.14331 0.07514
F8 -0.01697 0.03034 -0.01646
F9 0.01914 -0.02299 0.00989
F10 -0.02631 0.02613 -0.03565
F11 0.00635 -0.00757 -0.00568
F12 0.00691 -0.04993 -0.00489
F13 0.02547 -0.01205 0.02866
F14 -0.09524 -0.03958 0.00033
F15 -0.06511 0.09756 -0.06836
F16 -0.06783 0.03376 -0.01179
F17 0.05147 -0.18220 0.00969
F18 0.01728 0.32423 -0.01574
F19 -0.02619 0.01151 -0.00096
F20 -0.04716 -0.05960 0.06844
F21 0.10308 0.20865 0.08546
F22 0.06712 -0.01147 0.00297
F23 -0.05782 -0.03167 0.03653
F24 0.02646 0.02138 -0.00674
F25 -0.06569 -0.31580 -0.00218
F26 0.02695 0.09016 -0.09423
V1 -0.00082 0.00123 -0.02665
V2 -0.00874 0.11720 0.01402
V3 -0.01627 -0.08908 -0.08563
V4 0.01279 -0.04235 -0.03256
V5 0.02554 0.01240 0.02980
Sr1 0.00390 0.00545 -0.00213
Sr2 -0.03737 -0.07314 0.01363
Sr3 0.01435 0.04014 -0.00383

strain zz +1%
stress 0.8728 0.6143 2.0609 -0.0241 -0.0735 -0.1561
ε∞ 2.359677 2.414814 2.399076 0.003253 0.011333 -0.019087
F1 0.09166 0.00039 -0.19699
F2 -0.07627 0.05322 -0.08988
F3 -0.05706 -0.06988 0.12490
F4 0.04731 -0.02849 0.05631
F5 0.05682 -0.09097 -0.19790
F6 -0.10697 0.02677 0.23660
F7 -0.07266 0.08100 -0.05612
F8 0.11382 -0.01071 0.10887
F9 -0.11379 0.01666 -0.08805
F10 0.11717 -0.05301 0.24990
F11 -0.13171 0.00509 0.19155
F12 0.03898 0.06444 0.01041
F13 -0.13165 0.00575 -0.24168
F14 0.02170 0.01077 -0.01191
F15 0.07299 -0.09739 0.11754
F16 0.05837 -0.02059 0.02141
F17 -0.00745 0.01494 -0.00965
F18 -0.00594 -0.02468 0.02974
F19 0.09403 -0.01161 -0.02259
F20 0.05807 0.06934 -0.10923
F21 -0.01223 -0.02371 -0.03970
F22 -0.06315 0.02418 -0.04355
F23 0.00783 -0.04077 -0.08228
F24 -0.05960 0.00301 0.03531
F25 -0.00001 0.01887 -0.00903
F26 0.00576 0.04027 0.10896
V1 -0.06174 0.11061 -0.00699
V2 -0.02282 0.06885 -0.00097
V3 0.10519 -0.07439 -0.05740
V4 0.04160 -0.03218 -0.05991
V5 0.01192 -0.00345 0.00308
Sr1 -0.00011 -0.00239 -0.02741
Sr2 -0.01409 -0.01578 0.04557
Sr3 -0.00595 -0.01417 0.01108

strain zz -1%
stress -0.9427 -0.6558 -2.1963 0.0154 0.0941 0.1674
ε∞ 2.370718 2.426910 2.397915 0.001951 0.010723 -0.019862
F1 -0.10406 0.00277 0.21030
F2 0.07824 -0.05366 0.08869
F3 0.06214 0.07489 -0.13095
F4 -0.04935 0.03032 -0.05628
F5 -0.06265 0.09767 0.20888
F6 0.12285 -0.03117 -0.25765
F7 0.07330 -0.08288 0.05580
F8 -0.11440 0.01092 -0.10757
F9 0.11810 -0.01540 0.08499
F10 -0.12676 0.05744 -0.26987
F11 0.14374 -0.00566 -0.19920
F12 -0.04541 -0.07289 -0.00550
F13 0.14300 -0.00493 0.25826
F14 -0.02335 -0.01092 0.01282
F15 -0.07605 0.10039 -0.11848
F16 -0.05966 0.01948 -0.02080
F17 0.00733 -0.01669 0.01001
F18 0.00761 0.02782 -0.03128
F19 -0.09505 0.01011 0.01589
F20 -0.06198 -0.07045 0.11093
F21 0.01226 0.02364 0.04056
F22 0.06561 -0.02318 0.04141
F23 -0.00632 0.04678 0.08807
F24 0.05917 -0.00528 -0.03197
F25 -0.00076 -0.02353 0.00898
F26 -0.00695 -0.04551 -0.11306
V1 0.06909 -0.11595 0.00904
V2 0.02444 -0.06766 0.00500
V3 -0.10935 0.07463 0.05886
V4 -0.05410 0.03271 0.06404
V5 -0.01435 0.00362 0.00255
Sr1 -0.00286 0.00559 0.03299
Sr2 0.01786 0.01484 -0.05207
Sr3 0.00872 0.01216 -0.01351

strain yz +2%
stress -0.2665 -0.1583 -0.0710 1.2373 -0.2335 0.1474
ε∞ 2.362867 2.419932 2.397139 0.010926 0.012150 -0.019026
F1 0.00802 -0.02669 0.02699
F2 0.12945 -0.12429 0.08029
F3 0.08531 0.12646 -0.14859
F4 -0.08090 0.06371 -0.05632
F5 0.04730 -0.14088 -0.19555
F6 -0.01734 0.05764 0.05980
F7 0.11841 -0.16439 0.14353
F8 0.03049 0.01912 0.00526
F9 0.01013 -0.02877 0.03187
F10 -0.04741 0.04236 -0.10512
F11 0.01497 0.01872 -0.00315
F12 -0.00046 0.03201 0.10899
F13 0.01020 -0.04251 0.01979
F14 -0.03486 -0.02096 0.02305
F15 -0.10363 0.16893 -0.19736
F16 -0.07529 0.03118 -0.01465
F17 0.01118 -0.00139 0.02133
F18 -0.01210 0.03680 -0.05815
F19 0.03976 -0.00228 -0.00679
F20 -0.09843 -0.15043 0.14446
F21 -0.03456 -0.10840 -0.05662
F22 0.08172 -0.02290 0.03393
F23 0.03203 -0.08010 -0.09248
F24 -0.00505 0.01038 0.00438
F25 -0.01231 0.00127 0.05743
F26 -0.00926 0.16441 0.09587
V1 -0.05421 0.00375 0.29135
V2 0.03393 0.01624 0.10769
V3 -0.09571 0.13382 -0.10206
V4 0.00704 0.03650 -0.12728
V5 0.00673 -0.01793 -0.02227
Sr1 -0.01200 -0.03225 -0.00909
Sr2 0.01338 -0.01316 -0.00916
Sr3 0.01347 0.01405 -0.05139

strain yz -2%
stress 0.2113 0.0980 0.0071 -1.2483 0.2342 -0.1419
ε∞ 2.367627 2.422287 2.399938 -0.005728 0.009914 -0.019866
F1 -0.01199 0.02781 -0.02505
F2 -0.12098 0.11872 -0.07938
F3 -0.07123 -0.11784 0.13409
F4 0.07587 -0.06232 0.05462
F5 -0.05298 0.14585 0.21282
F6 0.02137 -0.05696 -0.06446
F7 -0.10982 0.15417 -0.13445
F8 -0.02811 -0.02024 -0.00365
F9 -0.00913 0.02730 -0.03419
F10 0.04497 -0.04222 0.10305
F11 -0.01543 -0.01846 0.00158
F12 0.00370 -0.04307 -0.11621
F13 -0.00705 0.03835 -0.01991
F14 0.03325 0.01875 -0.02387
F15 0.09288 -0.15424 0.18398
F16 0.07162 -0.03739 0.01915
F17 -0.01106 -0.00180 -0.02028
F18 0.01153 -0.03556 0.05759
F19 -0.04205 0.00183 0.00307
F20 0.08332 0.14411 -0.13344
F21 0.03764 0.11464 0.06031
F22 -0.07628 0.02972 -0.04018
F23 -0.03255 0.09382 0.10880
F24 0.00624 -0.00806 -0.00251
F25 0.01159 -0.00618 -0.05648
F26 0.00530 -0.17864 -0.11709
V1 0.06223 -0.01280 -0.28418
V2 -0.03271 -0.01350 -0.10055
V3 0.09672 -0.12702 0.09188
V4 -0.01195 -0.03726 0.12889
V5 -0.00723 0.01859 0.02664
Sr1 0.01333 0.02619 0.00356
Sr2 -0.01228 0.01751 0.00847
Sr3 -0.01872 -0.00380 0.05730

strain xz +2%
stress 0.0923 0.1241 -0.2357 -0.2379 1.6205 -0.1695
ε∞ 2.367025 2.421967 2.400781 0.003064 0.019593 -0.019833
F1 -0.18972 0.01076 0.20435
F2 -0.16654 0.11991 -0.14684
F3 0.08286 0.07560 -0.11349
F4 0.13525 -0.08532 0.09139
F5 -0.07724 0.04223 0.12164
F6 0.15493 -0.02133 -0.25032
F7 -0.09666 0.10222 -0.11846
F8 0.14593 0.00188 0.15596
F9 -0.15720 0.01204 -0.13828
F10 0.16827 -0.06905 0.24549
F11 0.17460 0.00127 -0.26543
F12 -0.06725 -0.02626 0.08122
F13 -0.21271 0.00001 -0.25534
F14 0.00390 0.01030 0.05560
F15 0.12195 -0.10429 0.13654
F16 0.11498 -0.00794 0.03653
F17 -0.02531 -0.01564 -0.03362
F18 0.01284 -0.00750 -0.02925
F19 -0.21741 0.04116 0.12533
F20 -0.06959 -0.07350 0.10889
F21 -0.05755 -0.06609 -0.04334
F22 -0.14107 0.00952 -0.07419
F23 0.00007 0.02454 0.00748
F24 0.15347 -0.02511 -0.08918
F25 -0.00587 -0.02140 0.00744
F26 0.04031 -0.02070 0.00975
V1 0.07418 -0.04766 -0.12605
V2 0.11772 0.08599 -0.05030
V3 -0.10902 -0.02670 0.19614
V4 0.03579 0.05873 0.12548
V5 0.03226 0.02323 0.06799
Sr1 0.02238 -0.00677 0.04708
Sr2 -0.00959 0.00718 -0.06897
Sr3 0.01103 -0.00130 -0.02132

strain xz -2%
stress -0.1770 -0.1738 0.0923 0.2328 -1.6325 0.2058
ε∞ 2.363762 2.419847 2.396080 0.001969 0.002481 -0.019072
F1 0.15995 -0.00102 -0.16235
F2 0.17588 -0.12687 0.14953
F3 -0.10799 -0.07897 0.11714
F4 -0.14530 0.08956 -0.09421
F5 0.07404 -0.04108 -0.11572
F6 -0.13883 0.01748 0.20359
F7 0.10279 -0.11011 0.12934
F8 -0.14071 -0.00171 -0.16373
F9 0.16012 -0.00959 0.14692
F10 -0.18426 0.07541 -0.27258
F11 -0.15879 0.00116 0.23726
F12 0.05947 0.02200 -0.06679
F13 0.23507 -0.00240 0.28494
F14 -0.00457 -0.00866 -0.05420
F15 -0.12634 0.11438 -0.14598
F16 -0.13957 0.03523 -0.06382
F17 0.03154 0.01716 0.03198
F18 -0.01134 0.01268 0.03046
F19 0.19546 -0.03728 -0.12215
F20 0.09638 0.07885 -0.11906
F21 0.05931 0.06801 0.04209
F22 0.17064 -0.04102 0.09871
F23 -0.00356 -0.02282 -0.00909
F24 -0.13809 0.01735 0.08334
F25 0.00518 0.01574 -0.00598
F26 -0.04059 0.01157 -0.01412
V1 -0.08266 0.04567 0.13383
V2 -0.11939 -0.08338 0.04953
V3 0.11012 0.02373 -0.18666
V4 -0.03755 -0.06720 -0.12750
V5 -0.03877 -0.01031 -0.05621
Sr1 -0.02056 0.00094 -0.04936
Sr2 0.00859 -0.00590 0.05943
Sr3 -0.00569 0.00141 0.03137

strain xy +2%
stress -0.2801 0.1290 -0.3442 0.1530 -0.2015 1.5032
ε∞ 2.362569 2.417832 2.396428 0.002741 0.010721 -0.011895
F1 -0.04527 0.05086 0.05110
F2 0.23042 -0.21716 0.13924
F3 -0.05540 -0.06741 0.07691
F4 -0.21494 0.16073 -0.09893
F5 -0.03812 0.04600 0.06770
F6 0.03644 -0.01656 -0.04360
F7 0.15788 -0.18277 0.09197
F8 -0.05488 0.02592 -0.01755
F9 0.01477 -0.05344 0.00969
F10 -0.02972 0.04538 -0.04260
F11 -0.00307 -0.02905 -0.00751
F12 0.02450 -0.02400 -0.00830
F13 0.01468 -0.04893 0.01124
F14 0.22553 0.14910 -0.01605
F15 -0.09970 0.15051 -0.10717
F16 -0.24225 0.11568 -0.04466
F17 -0.07024 -0.05583 0.00118
F18 -0.09039 -0.03566 -0.01075
F19 -0.08864 0.06734 0.04650
F20 0.05319 0.07525 -0.07567
F21 -0.13251 -0.18826 -0.06653
F22 0.23032 -0.11722 0.05655
F23 0.04613 0.08644 0.00974
F24 0.06757 -0.05834 -0.02875
F25 0.09780 0.12056 -0.00933
F26 -0.02134 -0.04506 -0.00700
V1 -0.34099 -0.03316 -0.07365
V2 -0.00964 0.00794 0.04365
V3 0.21333 0.08952 -0.01558
V4 0.15048 -0.05057 0.04794
V5 0.02062 -0.03540 0.00354
Sr1 0.01618 -0.00647 0.01338
Sr2 -0.00613 0.08511 0.01106
Sr3 -0.05659 -0.01104 -0.00784

strain xy -2%
stress 0.1968 -0.2360 0.3045 -0.1385 0.1765 -1.4909
ε∞ 2.368251 2.424246 2.400535 0.002385 0.011323 -0.027008
F1 0.04426 -0.05204 -0.04762
F2 -0.21141 0.20588 -0.12766
F3 0.02935 0.06111 -0.07367
F4 0.19058 -0.14735 0.08971
F5 0.03787 -0.04751 -0.06655
F6 -0.03594 0.01760 0.04130
F7 -0.14672 0.16471 -0.07821
F8 0.05472 -0.02843 0.01573
F9 -0.01410 0.05213 -0.00792
F10 0.02899 -0.04806 0.04176
F11 0.00378 0.03035 0.00859
F12 -0.02813 0.01884 0.01117
F13 -0.01512 0.04841 -0.01367
F14 -0.25426 -0.15913 0.01781
F15 0.09509 -0.14121 0.09721
F16 0.21297 -0.09067 0.02013
F17 0.08423 0.06926 -0.00441
F18 0.09174 0.03656 0.00996
F19 0.08683 -0.06996 -0.04498
F20 -0.02718 -0.06809 0.07091
F21 0.13486 0.20503 0.07467
F22 -0.20264 0.09260 -0.03522
F23 -0.05687 -0.09427 -0.01250
F24 -0.06440 0.05990 0.02511
F25 -0.10066 -0.12929 0.00999
F26 0.02514 0.04383 0.00508
V1 0.34286 0.04681 0.07129
V2 0.00798 -0.00068 -0.04076
V3 -0.19432 -0.10430 0.01047
V4 -0.15517 0.04984 -0.04963
V5 -0.01913 0.04232 0.00348
Sr1 -0.01970 0.01060 -0.01208
Sr2 0.00591 -0.09101 -0.01555
Sr3 0.06864 0.01628 0.00596
```

For the strain xx, ε∞ xx has the slope (2.365396 − 2.365022)/0.02 = 0.0187. The slope of the inverse is −ε∞⁻¹ (slope) ε∞⁻¹. Here and for the indices, ε∞ is the unstrained one of the permittivity's run, from a mesh of 3×2×2, whose xx, yy, zz, yz, xz and xy are 2.3651, 2.4208, 2.3983, 0.0026, 0.0110, -0.0195. With the light's pairs xx, yy, zz, yz, xz and xy as rows and the strains as columns, and averaged over the symmetry, p with the atoms held is:

```
-0.003   0.128   0.099   0.021  -0.014   0.024
 0.098   0.000   0.103   0.010  -0.009   0.026
 0.101   0.124  -0.010   0.012  -0.020   0.018
-0.005  -0.004  -0.011  -0.072  -0.005  -0.001
 0.001   0.000  -0.006  -0.011  -0.075   0.003
-0.003   0.003  -0.005  -0.003   0.003  -0.066
```

The strain's forces shift the atoms by the inverse of the force constants times those forces, and the Raman tensors turn the shifts into a further change of ε∞, 4π/V times their product. That adds:

```
 0.248   0.161   0.153  -0.024   0.013  -0.017
 0.138   0.167   0.121  -0.019   0.016  -0.033
 0.153   0.094   0.227  -0.028   0.026  -0.024
 0.002  -0.018   0.001   0.039   0.003  -0.002
 0.022   0.002   0.001  -0.004   0.066  -0.004
-0.002   0.010   0.007   0.008  -0.011   0.061
```

So the whole tensor is:

```
 0.245   0.288   0.251  -0.002  -0.001   0.007
 0.236   0.167   0.225  -0.009   0.007  -0.007
 0.255   0.218   0.217  -0.015   0.007  -0.006
-0.003  -0.022  -0.011  -0.033  -0.002  -0.003
 0.023   0.002  -0.005  -0.015  -0.010  -0.001
-0.005   0.013   0.002   0.005  -0.008  -0.004
```

The strain yy was repeated from a mesh of 4×3×2, which returned these values of ε∞ for its two senses:

```
2.359554 2.422293 2.391462 0.002971 0.011015 -0.018814
2.373896 2.422355 2.405761 0.002518 0.011157 -0.018567
```

Its largest entry is p₁₂ = 0.288. The tests of the frequencies move the ions' part by up to 0.0045, and an error of 0% in every Raman tensor, half of the largest change that the finer mesh made in a tensor's square, by up to 0.0005. That repeat moves its column by up to 0.0008. In quadrature, and rounded up, that is ±0.005. The cutoff and the size of the strains weren't tested.

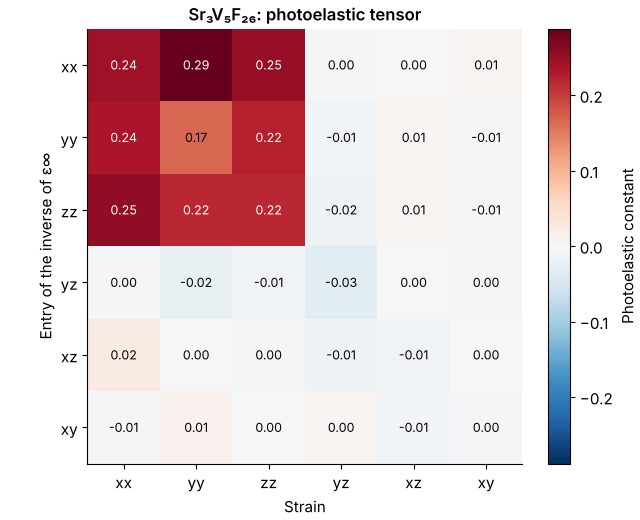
The photoelastic constants of polymorph S2 of Sr3V5F26, with the atoms free: the change of each entry of the inverse of ε∞ for each strain.

The same stresses and forces give the elastic constants in GPa, with the atoms free:

```
51.5  29.4  22.8   2.7  -6.5   4.7
29.4  86.1  35.2   3.4  -1.3   3.5
22.8  35.2  83.3   6.4  -7.0  -7.8
 2.7   3.4   6.4  27.5  -2.6   0.2
-6.5  -1.3  -7.0  -2.6  17.2   3.2
 4.7   3.5  -7.8   0.2   3.2  25.0
```

Their inverse gives the strains for a pressure of 1 GPa as -1.5765, -0.3781, -0.6822, 0.2685, -0.9104, 0.2553%. Through p, ε∞ then changes by 0.03721, 0.03503 and 0.03705 along x, y and z, and over 2n that is 0.01210, 0.01126 and 0.01196 in the index for each GPa.

Sound bends light in proportion to n⁶p²/ρv³. The density ρ is 3646 kg/m³, and the speed v of a compression along each axis, taken as √(C/ρ) with that axis's own constant, is 3757, 4860 and 4780 m/s. With the light's polarisation as rows and the sound's direction as columns, the figures in 10⁻¹⁵ s³/kg are:

```
4.11  2.63  2.10
4.07  0.94  1.80
4.63  1.57  1.64
```

That leaves out the coupling to shear waves along an axis of low symmetry.

The error bars are numerical, and rounded up. They leave out the functional's own error, which is usually the larger, and all effects of temperature.

These are this log's own runs. The modes and the unstrained crystal's tensors are from those of the earlier logs, whose wall times name their builds.

```
Our DFT code, r²SCAN+rVV10+U with spin, the stress and forces of a strained cell: 34 atoms (P1 at rest), 6×4×3 k-points, 500 eV, 51 s (median of 12 runs) on one NVIDIA H100 GPU
Our DFT code, HSE06 with spin, ε∞ of a strained cell: 34 atoms (P1 at rest), 3×2×2 k-points, 500 eV, 4.1 min (median of 12 runs) on one NVIDIA H100 GPU
Our DFT code, HSE06 with spin, ε∞ of a strained cell, from a finer mesh: 34 atoms (P1 at rest), 4×3×2 k-points, 500 eV, 7.6 min (median of 2 runs) on one NVIDIA H100 GPU
```
